# Growing a film: the amorphous limit and substrates: FeCuNiO3, polymorph F1

The nominal charges in FeCuNiO3 are Fe +2, Cu +2, Ni +2 and O -2.

Five copies of S1, of 96 atoms each, were melted in the learned potential at 2500 K, which is superheated and no melting point, and held there for 8 ps. Each liquid was relaxed as it stood, and also cooled from 1875 to 500 K at 43 K/ps and then relaxed.

To melt it, the crystal was expanded and heated in steps. The slowest element's mean square displacement in each step, as the median of the five, and then in each held liquid over its second half:
```
1200 K  0.24 Å²
1600 K  0.35 Å²
2000 K  1.27 Å²
2500 K  8.76 Å²
in the liquids: 12.6 13.7 16.5 13.0 14.2 Å²
```

Energies in meV/atom at 0 K. Strongest Bragg peak (S1 has 1.00; above 0.5 not counted as a glass). Share of the nominal anions bonded to another one.
```
melt  quench   E - E(S1)  V/V(S1)  Bragg peak  paired anions
   1  at once     +265.1     1.14        0.20           0.00
   2  at once     +251.6     1.12        0.18           0.00
   3  at once     +310.2     1.18        0.17           0.00
   4  at once     +308.9     1.13        0.14           0.00
   5  at once     +253.6     1.11        0.24           0.00
   1  cooled      +215.3     1.15        0.45           0.00
   2  cooled      +212.4     1.12        0.32           0.00
   3  cooled      +220.5     1.12        0.30           0.00
   4  cooled      +213.5     1.09        0.21           0.00
   5  cooled      +225.1     1.12        0.23           0.00
at once: 5 glasses, lowest +251.6, mean +277.9, standard deviation 29.4
cooled: 5 glasses, lowest +212.4, mean +217.4, standard deviation 5.3
```

The samples are small and were cooled in picoseconds, so a real amorphous film would lie lower, and the limit is an upper bound. The standard deviation is between melts, and leaves out the error of the potential. Only lattices were compared, with nothing calculated of the interface or of reactions at it. Matches in large cells often arise by chance.

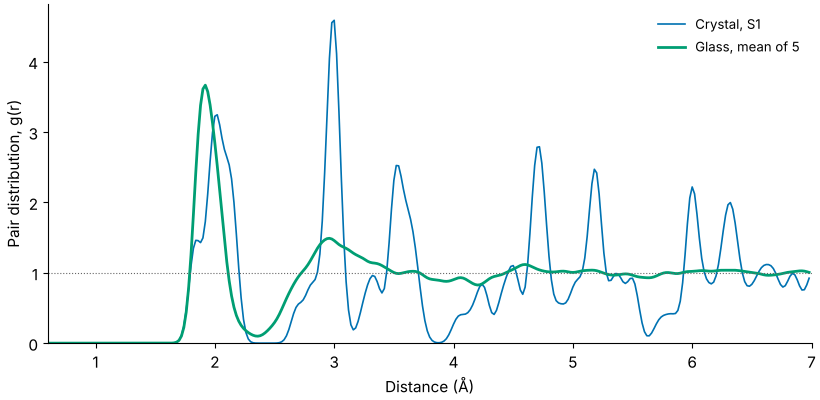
The pair distribution of all atoms in S1 and in the cooled glasses, broadened by 0.05 Å.

Each close polymorph's matches follow. Planes are indexed in the conventional cell on the first line, and a positive strain stretches the film.

```
F1: R-3m, a b c 2.985 2.985 48.739, angles 90.0 90.0 120.0, from DFT, at this ordering's positions with shared sites taken as one
substrate  face        film plane  cells, film:substrate  area (Å²)  film's strains (%)
MgO        (1 1 1)     (0 0 1)                       1:1        7.6  -0.84 -0.84
Au         (1 1 1)     (0 0 1)                       1:1        7.3  -2.82 -2.82
SiC        (0 0 0 1)   (0 0 1)                       1:1        8.2  +2.97 +2.97
Cu         (1 1 1)     (0 0 1)                       3:4       22.0  -2.62 -2.62
LiNbO3     (0 0 0 1)   (0 0 1)                       3:1       22.7  -1.08 -1.08
TiO2       (1 1 0)     (1 0 1)                       2:5       95.6  -0.41 -1.15
substrates that match: 8 of 29, the first 6 shown
```

```
F2: R-3m, a b c 2.984 2.984 24.371, angles 90.0 90.0 120.0, from DFT, at this ordering's positions with shared sites taken as one
substrate  face        film plane  cells, film:substrate  area (Å²)  film's strains (%)
MgO        (1 1 1)     (0 0 1)                       1:1        7.6  -0.78 -0.78
Au         (1 1 1)     (0 0 1)                       1:1        7.3  -2.76 -2.76
Cu         (1 1 1)     (0 0 1)                       3:4       22.0  -2.56 -2.56
LiNbO3     (0 0 0 1)   (0 0 1)                       3:1       22.7  -1.02 -1.02
InP        (1 1 0)     (0 1 2)                       2:2       49.0  +0.25 -1.35
substrates that match: 5 of 29
```

```
F3: R3m, a b c 2.986 2.986 73.335, angles 90.0 90.0 120.0, from DFT, at this ordering's positions with shared sites taken as one
substrate  face        film plane  cells, film:substrate  area (Å²)  film's strains (%)
MgO        (1 1 1)     (0 0 1)                       1:1        7.6  -0.87 -0.87
Au         (1 1 1)     (0 0 1)                       1:1        7.3  -2.85 -2.85
SiC        (0 0 0 1)   (0 0 1)                       1:1        8.2  +2.93 +2.93
Cu         (1 1 1)     (0 0 1)                       3:4       22.0  -2.65 -2.65
LiNbO3     (0 0 0 1)   (0 0 1)                       3:1       22.7  -1.11 -1.11
substrates that match: 5 of 29
```

```
S252: P1, a b c 2.997 5.177 32.339, angles 92.9 92.6 90.0, from DFT
substrate  face        film plane  cells, film:substrate  area (Å²)  film's strains (%)
MgO        (1 1 1)     (0 0 1)                       1:2       15.2  -0.95 -1.23
SiC        (0 0 0 1)   (0 0 1)                       1:2       16.4  +2.85 +2.56
MgF2       (1 1 0)     (0 1 1)                       1:5       98.4  +2.41 -2.73
TiO2       (1 1 0)     (0 1 0)                       1:5       95.6  +1.81 -2.99
substrates that match: 4 of 29
```

```
S313: Pm, a b c 5.147 2.995 16.421, angles 90.0 96.1 90.0, from DFT
substrate  face        film plane  cells, film:substrate  area (Å²)  film's strains (%)
MgO        (1 1 1)     (0 0 1)                       1:2       15.2  -0.38 -1.15
SiC        (0 0 0 1)   (1 0 0)                       1:6       49.1  +2.64 -2.73
MgF2       (1 1 0)     (1 0 0)                       2:5       98.4  +1.17 -1.06
TiO2       (1 1 0)     (1 0 0)                       2:5       95.6  -1.33 -1.46
InP        (1 1 0)     (1 0 0)                       2:4       98.0  +1.40 -1.72
BaF2       (1 1 0)     (1 0 1)                       2:4      107.5  +2.94 -1.58
substrates that match: 6 of 29
```

Those substrates' conventional cells, in Å, as relaxed in r²SCAN+rVV10:
```
MgO      Fm-3m     4.187 4.187 4.187
Au       Fm-3m     4.103 4.103 4.103
SiC      P6_3mc    3.074 3.074 10.063
Cu       Fm-3m     3.561 3.561 3.561
LiNbO3   R3c       5.115 5.115 13.844
TiO2     P4_2/mnm  4.583 4.583 2.951
InP      F-43m     5.887 5.887 5.887
MgF2     P4_2/mnm  4.595 4.595 3.030
BaF2     Fm-3m     6.166 6.166 6.166
```
